# Compression and biaxial strain: GdMnSbO5, polymorph S2

The nominal charges in GdMnSbO5 are Gd +3, Mn +2, Sb +5 and O -2.

## Compression and biaxial strain of GdMnSbO5, polymorph S2

The elastic constants hold for small strains. These calculations go further, to see how the crystal stiffens under pressure, which of its bonds give way, and what it would cost to hold it to a substrate. They also follow its gap.

### The set-up

The settings and the unstrained structure are those of the elastic constants: VASP with plane waves up to 600 eV and r²SCAN+rVV10 with a Hubbard U of 4.7 eV on Gd's f shell (from linear response) and 1.8 eV on Mn's d shell (fitted to HSE06's moment), in a cell of 32 atoms with a 4×3×2 k-mesh. There is no spin–orbit coupling. The spins are in the lowest collinear order that was found for this structure. Normal stresses first have the finite basis's offset taken off, which the strained cells put at 0.771 GPa, with tension positive, times the unstrained volume over the cell's own. The unstrained cell keeps a stress of 0.017 0.016 -0.004 0.000 0.000 0.000 GPa, with tension positive and in the order xx, yy, zz, yz, xz, xy. All pressures, stresses and energies here are counted from the unstrained cell's. A gap is the least over the k-mesh and the two k-points at which an earlier k-mesh had its band edges, so an edge that moved elsewhere, or to another k-point that was equivalent before the strain, would be missed. That earlier run had no U, so the true gap may be smaller even at rest. The k-points are in the calculated cell's reciprocal vectors. A relaxation starts from a guess in the open learned potential PET-OMat, as far as that stays near the start, and DFT takes it to forces under 10 meV/Å, or 20 after eight points. One that doesn't get there may end by repeating its best geometry. For each point the listings have VASP's last cycle, its energy in eV and its stress, and then the largest force. The stress is in kbar, in the order xx, yy, zz, xy, yz, zx, and is positive in compression, so a tenth of the mean of the first three is a pressure in GPa. The unstrained cell's last point was:

```
DAV:  14    -0.517144727788E+03   -0.81789E-07   -0.23829E-07  6120   0.799E-03
   1 F= -.51714473E+03 E0= -.51714473E+03  d E =-.629840E-18  mag=    -0.0000
  in kB      -7.88013    -7.86836    -7.66950     0.00000     0.00000     0.00000
```

The levels, in eV, are:

```
on the mesh  k = 0.0000 0.3333 0.0000  spin 1  highest filled 6.3920  lowest empty 8.8061
on the mesh  k = 0.0000 0.0000 0.0000  spin 1  highest filled 6.3471  lowest empty 8.1660
at an edge   k = -0.5000 0.0000 -0.5000  spin 1  highest filled 6.3460  lowest empty 9.4403
at an edge   k = 0.0000 0.0000 0.0000  spin 1  highest filled 6.3470  lowest empty 8.1660
at an edge   k = -0.5000 0.0000 -0.5000  spin 2  highest filled 6.3460  lowest empty 9.4404
at an edge   k = 0.0000 0.0000 0.0000  spin 2  highest filled 6.3470  lowest empty 8.1660
```

The gap is 8.1660 − 6.3920 = 1.7740 eV.

### Under pressure

At each pressure the cell and the atoms relax to the least enthalpy, E + PV. The cell keeps its atoms and whatever symmetry it has, so a transition that needs a larger or less symmetric one would not show. Space groups are those found within 0.01 Å.

At a target of 2.00 GPa the points were:

```
point 1
DAV:  61    -0.517117949406E+03   -0.69730E-06   -0.12545E-05 11856   0.341E-02
   1 F= -.51711795E+03 E0= -.51711795E+03  d E =-.159496E-44  mag=    -0.0000
  in kB      12.15331    11.86548    12.06751    -0.00111     0.00000     0.00000
  largest force 8.2 meV/Å
```

The last point's cell, positions and forces are:

```
  volume of cell :      385.06
      direct lattice vectors                 reciprocal lattice vectors
     0.000000000 -5.252102000  0.000000000    -0.000000000 -0.190399958 -0.000000000
    -7.234600500  0.000000000  0.000000000    -0.138224633 -0.000000000 -0.000000000
     0.000000000  0.000000000-10.134091500    -0.000000000 -0.000000000 -0.098676828

 POSITION                                       TOTAL-FORCE (eV/Angst)
 -----------------------------------------------------------------------------------
     -3.53649     -4.84095     -9.46061        -0.002636     -0.006421     -0.004243
     -0.08081     -2.21490     -4.39357         0.002617     -0.006468     -0.004364
     -7.15380     -3.03720     -9.46061        -0.002617      0.006468     -0.004364
     -3.69811     -0.41115     -4.39357         0.002636      0.006421     -0.004243
     -2.31082     -2.23981    -10.12385        -0.001097      0.004710      0.001138
     -1.30648     -4.86586     -5.05681         0.001252      0.004645      0.001135
     -5.92812     -0.38624    -10.12385        -0.001252     -0.004645      0.001135
     -4.92379     -3.01230     -5.05681         0.001097     -0.004710      0.001138
     -2.82048     -3.09342     -3.31556        -0.003852     -0.004265     -0.000467
     -4.41412     -2.15868     -8.38261         0.003852      0.004265     -0.000467
     -6.43778     -4.78473     -3.31556        -0.003856      0.004214     -0.000412
     -0.79682     -0.46737     -8.38261         0.003856     -0.004214     -0.000412
     -7.14461     -3.23415     -6.87073         0.000824     -0.001390      0.004347
     -3.70729     -0.60810     -1.80368        -0.000683     -0.001315      0.004383
     -3.52731     -4.64400     -6.87073         0.000683      0.001315      0.004383
     -0.08999     -2.01795     -1.80368        -0.000824      0.001390      0.004347
     -4.80542     -2.84189     -1.09830         0.000373     -0.004700      0.002799
     -6.04648     -0.21584     -6.16535        -0.000430     -0.004681      0.002703
     -1.18812     -5.03626     -1.09830         0.000430      0.004681      0.002703
     -2.42918     -2.41021     -6.16535        -0.000373      0.004700      0.002799
     -6.63187     -3.93177     -1.34999         0.001732     -0.001763     -0.000657
     -0.60273     -1.32033     -6.41704        -0.001732      0.001763     -0.000657
     -3.01457     -3.94639     -1.34999         0.001808      0.001889     -0.000687
     -4.22003     -1.30572     -6.41704        -0.001808     -0.001889     -0.000687
     -0.49514     -1.29662     -0.00959         0.000424     -0.001203     -0.004448
     -6.73947     -3.95548     -5.07663        -0.000424      0.001203     -0.004448
     -4.11244     -1.32943     -0.00959         0.000414      0.001224     -0.004399
     -3.12216     -3.92267     -5.07663        -0.000414     -0.001224     -0.004399
     -5.56062     -4.17081     -8.24094        -0.004458     -0.002570      0.001294
     -1.67398     -1.08129     -3.17390         0.004458      0.002570      0.001294
     -1.94332     -3.70734     -8.24094        -0.004260      0.002711      0.001879
     -5.29128     -1.54476     -3.17390         0.004260     -0.002711      0.001879
 -----------------------------------------------------------------------------------
    total drift:                               -0.000000      0.000000      0.017015
```

The levels, in eV, are:

```
on the mesh  k = 0.0000 0.3333 0.0000  spin 1  highest filled 6.5812  lowest empty 9.0005
on the mesh  k = 0.0000 0.0000 0.0000  spin 1  highest filled 6.5359  lowest empty 8.3625
at an edge   k = -0.5000 0.0000 -0.5000  spin 1  highest filled 6.5344  lowest empty 9.6241
at an edge   k = 0.0000 0.0000 0.0000  spin 1  highest filled 6.5359  lowest empty 8.3625
at an edge   k = -0.5000 0.0000 -0.5000  spin 2  highest filled 6.5344  lowest empty 9.6241
at an edge   k = 0.0000 0.0000 0.0000  spin 2  highest filled 6.5359  lowest empty 8.3625
```

The gap is 8.3625 − 6.5812 = 1.7813 eV.

At a target of 5.00 GPa the points were:

```
point 1
DAV:  64    -0.516984500120E+03   -0.12825E-05   -0.13055E-05 11696   0.345E-02
   1 F= -.51698450E+03 E0= -.51698450E+03  d E =-.724789E-15  mag=    -0.0000
  in kB      41.44548    40.55734    40.86796     0.01117     0.00000     0.00000
  largest force 20.1 meV/Å
point 2
DAV:  27    -0.516978921598E+03   -0.13935E-05   -0.11181E-05  9416   0.277E-02
   1 F= -.51697892E+03 E0= -.51697892E+03  d E =-.278346E-11  mag=     0.0000
  in kB      41.75659    41.69866    42.09267    -0.00189     0.00000     0.00000
  largest force 22.9 meV/Å
point 3
DAV:  24    -0.516976604157E+03   -0.10164E-05   -0.13863E-05  9480   0.288E-02
   1 F= -.51697660E+03 E0= -.51697660E+03  d E =-.102410E-37  mag=     0.0000
  in kB      42.61999    42.85826    42.94054     0.00259     0.00000     0.00000
  largest force 46.7 meV/Å
point 4
DAV:  19    -0.516979522255E+03   -0.14208E-05   -0.15308E-05  9560   0.302E-02
   1 F= -.51697952E+03 E0= -.51697952E+03  d E =-.172206E-37  mag=    -0.0000
  in kB      41.77655    41.90973    42.04684    -0.00012     0.00000     0.00000
  largest force 17.7 meV/Å
point 5
DAV:  28    -0.516980698815E+03   -0.13587E-05   -0.13667E-05  9344   0.229E-02
   1 F= -.51698070E+03 E0= -.51698070E+03  d E =-.196168E-35  mag=    -0.0000
  in kB      41.53629    41.48540    41.42206    -0.00114     0.00000     0.00000
  largest force 66.9 meV/Å
point 6
DAV:  27    -0.516978903802E+03   -0.12932E-05   -0.11754E-05  9408   0.269E-02
   1 F= -.51697890E+03 E0= -.51697890E+03  d E =-.984589E-36  mag=     0.0000
  in kB      40.90565    41.27436    41.31638    -0.00015     0.00000     0.00000
  largest force 9.1 meV/Å
point 7
DAV:  26    -0.516970579171E+03   -0.15878E-05   -0.13718E-05  9120   0.290E-02
   1 F= -.51697058E+03 E0= -.51697058E+03  d E =-.107921E-34  mag=    -0.0000
  in kB      43.28882    42.76996    43.08478    -0.00117     0.00000     0.00000
  largest force 56.2 meV/Å
point 8
DAV:  23    -0.516976849642E+03   -0.12532E-05   -0.15159E-05  9336   0.262E-02
   1 F= -.51697685E+03 E0= -.51697685E+03  d E =-.106807E-34  mag=    -0.0000
  in kB      42.20241    41.97535    42.23942    -0.00043     0.00000     0.00000
  largest force 14.1 meV/Å
point 9
DAV:  22    -0.516971518768E+03   -0.14731E-05   -0.12717E-05  9192   0.253E-02
   1 F= -.51697152E+03 E0= -.51697152E+03  d E =-.168961E-33  mag=     0.0000
  in kB      42.78899    42.67460    42.93986     0.00021     0.00000     0.00000
  largest force 45.8 meV/Å
point 10
DAV:  20    -0.516975941950E+03   -0.12896E-05   -0.12722E-05  8888   0.281E-02
   1 F= -.51697594E+03 E0= -.51697594E+03  d E =-.131173E-33  mag=    -0.0000
  in kB      42.24164    42.13928    42.40050    -0.00002     0.00000     0.00000
  largest force 10.4 meV/Å
```

The last point's cell, positions and forces are:

```
  volume of cell :      378.54
      direct lattice vectors                 reciprocal lattice vectors
     0.000000000 -5.216213388  0.000000000    -0.000000000 -0.191709949 -0.000000000
    -7.194947632  0.000000000  0.000000000    -0.138986418 -0.000000000 -0.000000000
     0.000000000  0.000000000-10.086238670    -0.000000000 -0.000000000 -0.099144987

 POSITION                                       TOTAL-FORCE (eV/Angst)
 -----------------------------------------------------------------------------------
     -3.50821     -4.80290     -9.41677         0.000163      0.000021     -0.000500
     -0.08926     -2.19480     -4.37366        -0.000161      0.000023     -0.000506
     -7.10568     -3.02142     -9.41677         0.000161     -0.000023     -0.000506
     -3.68674     -0.41331     -4.37366        -0.000163     -0.000021     -0.000500
     -2.29410     -2.22775    -10.08036        -0.000060      0.000332     -0.000440
     -1.30337     -4.83585     -5.03724         0.000063      0.000332     -0.000438
     -5.89158     -0.38036    -10.08036        -0.000063     -0.000332     -0.000438
     -4.90085     -2.98847     -5.03724         0.000060     -0.000332     -0.000440
     -2.80922     -3.07287     -3.29538         0.000551     -0.000259     -0.001226
     -4.38572     -2.14335     -8.33850        -0.000551      0.000259     -0.001226
     -6.40670     -4.75145     -3.29538         0.000549      0.000256     -0.001228
     -0.78825     -0.46476     -8.33850        -0.000549     -0.000256     -0.001228
     -7.10592     -3.20968     -6.84277         0.000204     -0.000638     -0.000613
     -3.68651     -0.60158     -1.79965        -0.000201     -0.000640     -0.000613
     -3.50844     -4.61464     -6.84277         0.000201      0.000640     -0.000613
     -0.08903     -2.00653     -1.79965        -0.000204      0.000638     -0.000613
     -4.78002     -2.82859     -1.09154         0.000238      0.000803     -0.000100
     -6.01240     -0.22049     -6.13466        -0.000237      0.000802     -0.000096
     -1.18255     -4.99573     -1.09154         0.000237     -0.000802     -0.000096
     -2.41492     -2.38762     -6.13466        -0.000238     -0.000803     -0.000100
     -6.58760     -3.91133     -1.34416        -0.000950      0.000232      0.000204
     -0.60735     -1.30488     -6.38728         0.000950     -0.000232      0.000204
     -2.99012     -3.91299     -1.34416        -0.000949     -0.000228      0.000208
     -4.20482     -1.30322     -6.38728         0.000949      0.000228      0.000208
     -0.48935     -1.28814     -0.00968        -0.000125     -0.000279     -0.000329
     -6.70559     -3.92807     -5.05280         0.000125      0.000279     -0.000329
     -4.08683     -1.31997     -0.00968        -0.000118      0.000290     -0.000329
     -3.10812     -3.89625     -5.05280         0.000118     -0.000290     -0.000329
     -5.52392     -4.15322     -8.19783         0.006591     -0.007526      0.003000
     -1.67103     -1.06300     -3.15471        -0.006591      0.007526      0.003000
     -1.92644     -3.67110     -8.19783         0.006515      0.007514      0.003006
     -5.26850     -1.54511     -3.15471        -0.006515     -0.007514      0.003006
 -----------------------------------------------------------------------------------
    total drift:                               -0.000000     -0.000000      0.024671
```

The levels, in eV, are:

```
on the mesh  k = 0.0000 0.3333 0.0000  spin 1  highest filled 6.8647  lowest empty 9.2959
on the mesh  k = 0.0000 0.0000 0.0000  spin 1  highest filled 6.8183  lowest empty 8.6604
at an edge   k = -0.5000 0.0000 -0.5000  spin 1  highest filled 6.8164  lowest empty 9.9018
at an edge   k = 0.0000 0.0000 0.0000  spin 1  highest filled 6.8183  lowest empty 8.6604
at an edge   k = -0.5000 0.0000 -0.5000  spin 2  highest filled 6.8164  lowest empty 9.9018
at an edge   k = 0.0000 0.0000 0.0000  spin 2  highest filled 6.8183  lowest empty 8.6604
```

The gap is 8.6604 − 6.8647 = 1.7957 eV.

At a target of 10.00 GPa the points were:

```
point 1
DAV:  60    -0.516563749291E+03   -0.92488E-06   -0.13919E-05 11984   0.303E-02
   1 F= -.51656375E+03 E0= -.51656375E+03  d E =-.542408E-84  mag=    -0.0000
  in kB      90.90648    89.48664    89.97341     0.00244     0.00000     0.00000
  largest force 38.2 meV/Å
point 2
DAV:  31    -0.516548145086E+03   -0.11447E-05   -0.12399E-05  9688   0.275E-02
   1 F= -.51654815E+03 E0= -.51654815E+03  d E =-.148390E-12  mag=     0.0000
  in kB      90.97508    90.84397    91.33117     0.00090     0.00000     0.00000
  largest force 25.4 meV/Å
point 3
DAV:  26    -0.516537348913E+03   -0.13841E-05   -0.14723E-05  9352   0.257E-02
   1 F= -.51653735E+03 E0= -.51653735E+03  d E =-.140581E-60  mag=     0.0000
  in kB      91.74793    91.90248    92.05660     0.00089     0.00000     0.00000
  largest force 48.7 meV/Å
point 4
DAV:  22    -0.516538394598E+03   -0.12003E-05   -0.13110E-05  9392   0.253E-02
   1 F= -.51653839E+03 E0= -.51653839E+03  d E =-.256592E-47  mag=    -0.0000
  in kB      91.57544    91.67237    91.87535    -0.00042     0.00000     0.00000
  largest force 20.7 meV/Å
point 5
DAV:  25    -0.516529395657E+03   -0.13012E-05   -0.14123E-05  9440   0.266E-02
   1 F= -.51652940E+03 E0= -.51652940E+03  d E =-.480406E-36  mag=     0.0000
  in kB      92.60309    92.64087    92.53770     0.00013     0.00000     0.00000
  largest force 49.6 meV/Å
point 6
DAV:  21    -0.516538049590E+03   -0.14778E-05   -0.15845E-05  9336   0.262E-02
   1 F= -.51653805E+03 E0= -.51653805E+03  d E =-.139885E-35  mag=    -0.0000
  in kB      91.95552    91.95517    92.07127    -0.00014     0.00000     0.00000
  largest force 16.0 meV/Å
point 7
DAV:  26    -0.516538674728E+03   -0.11428E-06   -0.14086E-05  9456   0.324E-02
   1 F= -.51653867E+03 E0= -.51653867E+03  d E =-.213958E-34  mag=     0.0000
  in kB      91.10277    91.04274    91.28138    -0.00054     0.00000     0.00000
  largest force 74.3 meV/Å
point 8
DAV:  25    -0.516538412898E+03   -0.12263E-05   -0.12584E-05  9368   0.249E-02
   1 F= -.51653841E+03 E0= -.51653841E+03  d E =-.808541E-34  mag=     0.0000
  in kB      91.69678    91.70795    91.91585     0.00008     0.00000     0.00000
  largest force 19.4 meV/Å
point 9
DAV:  27    -0.516536177124E+03   -0.12347E-05   -0.14267E-05  9312   0.276E-02
   1 F= -.51653618E+03 E0= -.51653618E+03  d E =-.160467E-32  mag=     0.0000
  in kB      91.75876    91.75442    92.13953     0.00122     0.00000     0.00000
  largest force 79.7 meV/Å
point 10
DAV:  25    -0.516538798543E+03   -0.15740E-05   -0.15812E-05  9480   0.294E-02
   1 F= -.51653880E+03 E0= -.51653880E+03  d E =-.427610E-32  mag=     0.0000
  in kB      91.44405    91.43722    91.64569     0.00019     0.00000     0.00000
  largest force 17.6 meV/Å
```

The last point's cell, positions and forces are:

```
  volume of cell :      369.14
      direct lattice vectors                 reciprocal lattice vectors
     0.000000000 -5.162770053  0.000000000    -0.000000000 -0.193694468 -0.000000000
    -7.136507102  0.000000000  0.000000000    -0.140124572 -0.000000000 -0.000000000
     0.000000000  0.000000000-10.018984594    -0.000000000 -0.000000000 -0.099810514

 POSITION                                       TOTAL-FORCE (eV/Angst)
 -----------------------------------------------------------------------------------
     -3.46762     -4.74567     -9.35446         0.001838      0.000202     -0.000446
     -0.10064     -2.16429     -4.34497        -0.001786      0.000205     -0.000457
     -7.03587     -2.99848     -9.35446         0.001786     -0.000205     -0.000457
     -3.66889     -0.41710     -4.34497        -0.001838     -0.000202     -0.000446
     -2.27026     -2.20989     -0.00035         0.000175     -0.000084     -0.000835
     -1.29799     -4.79128     -5.00985        -0.000221     -0.000049     -0.000883
     -5.83852     -0.37149     -0.00035         0.000221      0.000049     -0.000883
     -4.86624     -2.95288     -5.00985        -0.000175      0.000084     -0.000835
     -2.79059     -3.04105     -3.26776        -0.000237     -0.000263     -0.000328
     -4.34591     -2.12172     -8.27725         0.000237      0.000263     -0.000328
     -6.35885     -4.70310     -3.26776        -0.000198      0.000233     -0.000325
     -0.77766     -0.45967     -8.27725         0.000198     -0.000233     -0.000325
     -7.04763     -3.17209     -6.80301         0.001181      0.000443     -0.001476
     -3.65713     -0.59071     -1.79351        -0.001200      0.000394     -0.001428
     -3.47937     -4.57206     -6.80301         0.001200     -0.000394     -0.001428
     -0.08888     -1.99068     -1.79351        -0.001181     -0.000443     -0.001476
     -4.74246     -2.80751     -1.08254        -0.000268     -0.000158     -0.000673
     -5.96230     -0.22613     -6.09203         0.000276     -0.000163     -0.000641
     -1.17421     -4.93664     -1.08254        -0.000276      0.000163     -0.000641
     -2.39404     -2.35526     -6.09203         0.000268      0.000158     -0.000673
     -6.52346     -3.88026     -1.33659        -0.000066     -0.000531      0.000433
     -0.61305     -1.28251     -6.34609         0.000066      0.000531      0.000433
     -2.95521     -3.86389     -1.33659        -0.000073      0.000503      0.000429
     -4.18130     -1.29888     -6.34609         0.000073     -0.000503      0.000429
     -0.48137     -1.27574     -0.00935         0.002597      0.000005     -0.000611
     -6.65514     -3.88703     -5.01884        -0.002597     -0.000005     -0.000611
     -4.04962     -1.30564     -0.00935         0.002559      0.000019     -0.000605
     -3.08689     -3.85713     -5.01884        -0.002559     -0.000019     -0.000605
     -5.47281     -4.12703     -8.13687         0.009179     -0.014323      0.003987
     -1.66370     -1.03574     -3.12737        -0.009179      0.014323      0.003987
     -1.90456     -3.61713     -8.13687         0.009291      0.014482      0.003859
     -5.23195     -1.54564     -3.12737        -0.009291     -0.014482      0.003859
 -----------------------------------------------------------------------------------
    total drift:                                0.000000     -0.000000      0.019934
```

The levels, in eV, are:

```
on the mesh  k = 0.0000 0.3333 0.0000  spin 1  highest filled 7.2867  lowest empty 9.7385
on the mesh  k = 0.0000 0.0000 0.0000  spin 1  highest filled 7.2377  lowest empty 9.1080
at an edge   k = -0.5000 0.0000 -0.5000  spin 1  highest filled 7.2356  lowest empty 10.3136
at an edge   k = 0.0000 0.0000 0.0000  spin 1  highest filled 7.2377  lowest empty 9.1079
at an edge   k = -0.5000 0.0000 -0.5000  spin 2  highest filled 7.2356  lowest empty 10.3136
at an edge   k = 0.0000 0.0000 0.0000  spin 2  highest filled 7.2377  lowest empty 9.1079
```

The gap is 9.1079 − 7.2867 = 1.8212 eV.

Together, the points are:

| pressure (GPa) | volume (Å³/atom) | energy (meV/atom) | a, b, c (Å) | space group | gap (eV) | cell's moment (μB) | largest atom's moment (μB) | Gd–O (Å) | Mn–O (Å) | Sb–O (Å) |
| --- | --- | --- | --- | --- | --- | --- | --- | --- | --- | --- |
| 0.000 | 12.174 | 0.00 | 7.2629, 5.2751, 10.1680 | Pna21 | 1.774 | 0.00 | 6.91 | 2.4073 | 2.1879 | 1.9974 |
| 1.992 | 12.033 | 0.84 | 7.2346, 5.2521, 10.1341 | Pna21 | 1.781 | 0.00 | 6.91 | 2.3976 | 2.1773 | 1.9925 |
| 5.029 | 11.829 | 5.27 | 7.1949, 5.2162, 10.0862 | Pna21 | 1.796 | 0.00 | 6.91 | 2.3844 | 2.1619 | 1.9848 |
| 9.974 | 11.536 | 18.94 | 7.1365, 5.1628, 10.0190 | Pna21 | 1.821 | 0.00 | 6.90 | 2.3650 | 2.1398 | 1.9735 |

By 9.97 GPa the crystal's lengths have changed by -1.78% on average, and its mean bond lengths by -1.76% for Gd–O, -2.20% for Mn–O and -1.20% for Sb–O. The columns of bonds follow the same pairs of atoms at every pressure, those that at rest are within 1.2 times an atom's nearest distance and under 1 Å longer than the sum of the covalent radii, or else under 1.1 times that sum, counting only a cation's distances to anions.

The Birch–Murnaghan equation of third order is P = (3K/2)(x⁷ − x⁵)[1 + (3/4)(K′ − 4)(x² − 1)], with x = (V₀/V)^(1/3). With V₀ held at 12.174 Å³/atom, a fit to 4 points gives K = 165.6 ± 1.6 GPa and K′ = 4.15 ± 0.40, where the error bars are the standard errors of the fit. It returns the pressures 0.000 1.970 5.044 9.971 GPa, and misses none by more than 0.023. A single crystal under pressure has the same stress everywhere, so K should equal Reuss's bound from the elastic tensor, which is 163.9 GPa.

The parabola through the three points nearest to zero pressure gives the gap a slope of +3.2 ± 0.6 meV/GPa. Against the logarithm of the volume the slope, which is the gap's deformation potential, is -0.54 ± 0.07 eV. The error bar is the largest change as further points join the fit.

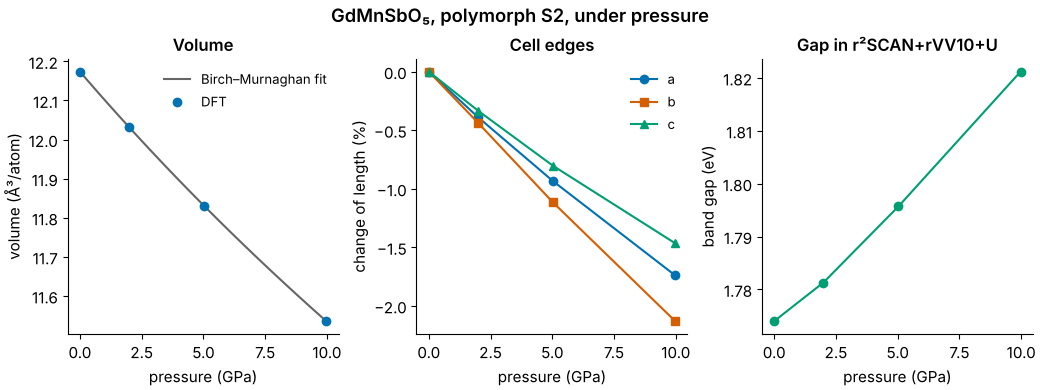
The volume of polymorph S2 against pressure (left), and the change in its cell's edges (middle) and its gap in DFT (right). That is the conventional Pna21 cell of these runs, whose a, b and c at rest are 7.26, 5.28 and 10.17 Å. At 9.97 GPa the volume is 5.2% smaller than at rest.

### As a strained film

The (0 0 1) planes are the lattice's most widely spaced, with the normal (0.00, 0.00, 1.00), and are the one orientation tried for a film. That plane is stretched or squeezed equally in all directions, as a substrate would hold it, with a positive misfit for a stretch, while the atoms, the thickness and the tilt of the cell's third axis relax. The cell is bulk crystal, with no surface or interface.

At a misfit of -2.0% the points were:

```
point 1
DAV:  61    -0.516874099613E+03   -0.11423E-05   -0.14061E-05 11592   0.277E-02
   1 F= -.51687410E+03 E0= -.51687410E+03  d E =-.243351E-62  mag=     0.0000
  in kB      54.29277    40.98893   -10.02920    -0.00294     0.00000     0.00000
  largest force 37.9 meV/Å
point 2
DAV:  31    -0.516875906481E+03   -0.15803E-05   -0.15087E-05 10144   0.286E-02
   1 F= -.51687591E+03 E0= -.51687591E+03  d E =-.654004E-44  mag=    -0.0000
  in kB      55.60996    41.68014    -7.85146    -0.00015     0.00000     0.00000
  largest force 21.2 meV/Å
point 3
DAV:  27    -0.516875932738E+03   -0.31204E-06   -0.12677E-05  9568   0.273E-02
   1 F= -.51687593E+03 E0= -.51687593E+03  d E =-.243723E-39  mag=     0.0000
  in kB      56.16488    42.28541    -7.49541    -0.00039     0.00000     0.00000
  largest force 45.9 meV/Å
point 4
DAV:  23    -0.516875912958E+03   -0.14333E-05   -0.12680E-05  9608   0.247E-02
   1 F= -.51687591E+03 E0= -.51687591E+03  d E =-.323748E-36  mag=     0.0000
  in kB      55.76874    41.82126    -7.76350     0.00102     0.00000     0.00000
  largest force 23.5 meV/Å
point 5
DAV:  27    -0.516875685498E+03   -0.13117E-05   -0.13051E-05  9344   0.239E-02
   1 F= -.51687569E+03 E0= -.51687569E+03  d E =-.825165E-31  mag=     0.0000
  in kB      55.48698    41.60563    -8.42704    -0.00060     0.00000     0.00000
  largest force 61.5 meV/Å
point 6
DAV:  23    -0.516875914654E+03   -0.15129E-05   -0.15820E-05  9528   0.269E-02
   1 F= -.51687591E+03 E0= -.51687591E+03  d E =-.495736E-25  mag=     0.0000
  in kB      55.74835    41.85123    -7.84463    -0.00026     0.00000     0.00000
  largest force 20.4 meV/Å
point 7
DAV:  27    -0.516875716752E+03   -0.12500E-05   -0.14868E-05  9920   0.270E-02
   1 F= -.51687572E+03 E0= -.51687572E+03  d E =-.880315E-20  mag=     0.0000
  in kB      55.90295    42.11315    -7.73420    -0.00018     0.00000     0.00000
  largest force 60.5 meV/Å
point 8
DAV:  24    -0.516875848302E+03   -0.13774E-05   -0.14196E-05  9656   0.264E-02
   1 F= -.51687585E+03 E0= -.51687585E+03  d E =-.471407E-16  mag=    -0.0000
  in kB      55.49728    41.61959    -8.07497    -0.00023     0.00000     0.00000
  largest force 21.2 meV/Å
point 9
DAV:  29    -0.516875723818E+03   -0.15446E-05   -0.11427E-05  9432   0.297E-02
   1 F= -.51687572E+03 E0= -.51687572E+03  d E =-.187475E-13  mag=     0.0000
  in kB      54.99941    41.45062    -8.09709     0.00078     0.00000     0.00000
  largest force 56.9 meV/Å
point 10
DAV:  24    -0.516875941959E+03   -0.12283E-05   -0.12586E-05  9440   0.212E-02
   1 F= -.51687594E+03 E0= -.51687594E+03  d E =-.163153E-11  mag=     0.0000
  in kB      55.43952    41.59082    -7.94189    -0.00016     0.00000     0.00000
  largest force 8.4 meV/Å
```

The last point's cell, positions and forces are:

```
  volume of cell :      380.62
      direct lattice vectors                 reciprocal lattice vectors
     0.000000000 -5.169634900  0.000000000    -0.000000000 -0.193437258 -0.000000000
    -7.117594700  0.000000000  0.000000000    -0.140496901 -0.000000000 -0.000000000
     0.000000000  0.000000000-10.344339009    -0.000000000 -0.000000000 -0.096671232

 POSITION                                       TOTAL-FORCE (eV/Angst)
 -----------------------------------------------------------------------------------
     -3.46622     -4.75708     -9.64746         0.000534      0.000061      0.000163
     -0.09258     -2.17227     -4.47529        -0.000529      0.000054      0.000165
     -7.02502     -2.99737     -9.64746         0.000529     -0.000054      0.000165
     -3.65138     -0.41255     -4.47529        -0.000534     -0.000061      0.000163
     -2.27296     -2.22058    -10.33627        -0.000147     -0.000052     -0.000019
     -1.28584     -4.80540     -5.16410         0.000141     -0.000055     -0.000015
     -5.83176     -0.36423    -10.33627        -0.000141      0.000055     -0.000015
     -4.84464     -2.94905     -5.16410         0.000147      0.000052     -0.000019
     -2.78701     -3.04632     -3.40279        -0.000513      0.000108      0.000192
     -4.33058     -2.12332     -8.57496         0.000513     -0.000108      0.000192
     -6.34581     -4.70814     -3.40279        -0.000510     -0.000103      0.000192
     -0.77178     -0.46150     -8.57496         0.000510      0.000103      0.000192
     -7.02297     -3.17084     -6.99596         0.000341     -0.000294     -0.000618
     -3.65343     -0.58602     -1.82379        -0.000353     -0.000292     -0.000626
     -3.46417     -4.58362     -6.99596         0.000353      0.000292     -0.000626
     -0.09463     -1.99880     -1.82379        -0.000341      0.000294     -0.000618
     -4.71803     -2.80681     -1.12101        -0.000049     -0.000387     -0.000003
     -5.95836     -0.22199     -6.29318         0.000045     -0.000390     -0.000016
     -1.15923     -4.94764     -1.12101        -0.000045      0.000390     -0.000016
     -2.39957     -2.36283     -6.29318         0.000049      0.000387     -0.000003
     -6.49058     -3.89434     -1.39186        -0.000698      0.000255      0.000098
     -0.62702     -1.27530     -6.56402         0.000698     -0.000255      0.000098
     -2.93178     -3.86012     -1.39186        -0.000699     -0.000260      0.000096
     -4.18582     -1.30952     -6.56402         0.000699      0.000260      0.000096
     -0.48981     -1.27979     -0.01389         0.000249     -0.001577     -0.000548
     -6.62779     -3.88984     -5.18605        -0.000249      0.001577     -0.000548
     -4.04860     -1.30502     -0.01389         0.000271      0.001625     -0.000656
     -3.06899     -3.86461     -5.18605        -0.000271     -0.001625     -0.000656
     -5.48592     -4.13434     -8.39996         0.007001     -0.004549      0.000769
     -1.63167     -1.03530     -3.22779        -0.007001      0.004549      0.000769
     -1.92712     -3.62011     -8.39996         0.006899      0.004510      0.000825
     -5.19047     -1.54952     -3.22779        -0.006899     -0.004510      0.000825
 -----------------------------------------------------------------------------------
    total drift:                               -0.000000     -0.000000      0.028934
```

The levels, in eV, are:

```
on the mesh  k = 0.0000 0.3333 0.0000  spin 1  highest filled 6.7952  lowest empty 9.2118
on the mesh  k = 0.0000 0.0000 0.0000  spin 1  highest filled 6.7451  lowest empty 8.5617
at an edge   k = -0.5000 0.0000 -0.5000  spin 1  highest filled 6.7484  lowest empty 9.7960
at an edge   k = 0.0000 0.0000 0.0000  spin 1  highest filled 6.7452  lowest empty 8.5617
at an edge   k = -0.5000 0.0000 -0.5000  spin 2  highest filled 6.7484  lowest empty 9.7960
at an edge   k = 0.0000 0.0000 0.0000  spin 2  highest filled 6.7452  lowest empty 8.5617
```

The gap is 8.5617 − 6.7952 = 1.7665 eV.

At a misfit of +2.0% the points were:

```
point 1
DAV:  61    -0.516893031165E+03   -0.12733E-05   -0.12013E-05 11512   0.229E-02
   1 F= -.51689303E+03 E0= -.51689303E+03  d E =-.107305E-53  mag=    -0.0000
  in kB     -61.48844   -51.70974    -5.26421    -0.00126     0.00000     0.00000
  largest force 29.1 meV/Å
point 2
DAV:  27    -0.516894217090E+03   -0.14532E-05   -0.15743E-05 10720   0.259E-02
   1 F= -.51689422E+03 E0= -.51689422E+03  d E =-.300443E-22  mag=     0.0000
  in kB     -62.26028   -52.35643    -7.45648    -0.00001     0.00000     0.00000
  largest force 23.9 meV/Å
point 3
DAV:  29    -0.516893822869E+03   -0.15439E-05   -0.14823E-05 10288   0.280E-02
   1 F= -.51689382E+03 E0= -.51689382E+03  d E =-.274282E-14  mag=     0.0000
  in kB     -62.76605   -53.04560    -7.88315     0.00032     0.00000     0.00000
  largest force 44.1 meV/Å
point 4
DAV:  26    -0.516894162420E+03   -0.14487E-05   -0.11099E-05  9480   0.246E-02
   1 F= -.51689416E+03 E0= -.51689416E+03  d E =-.547703E-13  mag=     0.0000
  in kB     -62.33628   -52.47725    -7.51231    -0.00023     0.00000     0.00000
  largest force 20.8 meV/Å
point 5
DAV:  28    -0.516893923561E+03   -0.15744E-05   -0.15859E-05  9720   0.293E-02
   1 F= -.51689392E+03 E0= -.51689392E+03  d E =-.138376E-12  mag=    -0.0000
  in kB     -62.61308   -52.97310    -7.46294    -0.00082     0.00000     0.00000
  largest force 46.8 meV/Å
point 6
DAV:  24    -0.516894129008E+03   -0.13969E-05   -0.13659E-05  9352   0.257E-02
   1 F= -.51689413E+03 E0= -.51689413E+03  d E =-.695057E-12  mag=     0.0000
  in kB     -62.42416   -52.65607    -7.50404     0.00051     0.00000     0.00000
  largest force 24.3 meV/Å
point 7
DAV:  28    -0.516893785431E+03   -0.15477E-05   -0.14850E-05  9552   0.252E-02
   1 F= -.51689379E+03 E0= -.51689379E+03  d E =-.156732E-11  mag=     0.0000
  in kB     -62.75938   -53.17350    -7.53066    -0.00030     0.00000     0.00000
  largest force 52.5 meV/Å
point 8
DAV:  23    -0.516894049319E+03   -0.13752E-05   -0.15944E-05  9720   0.265E-02
   1 F= -.51689405E+03 E0= -.51689405E+03  d E =-.730617E-11  mag=     0.0000
  in kB     -62.34508   -52.63553    -7.31820     0.00064     0.00000     0.00000
  largest force 12.6 meV/Å
point 9
DAV:  20    -0.516893757285E+03   -0.14589E-05   -0.13112E-05  9832   0.249E-02
   1 F= -.51689376E+03 E0= -.51689376E+03  d E =-.104678E-10  mag=     0.0000
  in kB     -62.56655   -52.90544    -7.55618    -0.00050     0.00000     0.00000
  largest force 39.9 meV/Å
point 10
DAV:  17    -0.516893929259E+03   -0.14987E-05   -0.15614E-05  9984   0.296E-02
   1 F= -.51689393E+03 E0= -.51689393E+03  d E =-.140559E-85  mag=     0.0000
  in kB     -62.41212   -52.69040    -7.49065     0.00013     0.00000     0.00000
  largest force 10.8 meV/Å
```

The last point's cell, positions and forces are:

```
  volume of cell :      398.75
      direct lattice vectors                 reciprocal lattice vectors
     0.000000000 -5.380640500  0.000000000    -0.000000000 -0.185851480 -0.000000000
    -7.408108700  0.000000000  0.000000000    -0.134987220 -0.000000000 -0.000000000
     0.000000000  0.000000000-10.003637822    -0.000000000 -0.000000000 -0.099963635

 POSITION                                       TOTAL-FORCE (eV/Angst)
 -----------------------------------------------------------------------------------
     -3.64693     -4.97445     -9.34814        -0.000659     -0.000086     -0.000758
     -0.05713     -2.28413     -4.34633         0.000661     -0.000088     -0.000760
     -7.35098     -3.09651     -9.34814        -0.000661      0.000088     -0.000760
     -3.76118     -0.40619     -4.34633         0.000659      0.000086     -0.000758
     -2.37515     -2.27527     -9.97901        -0.000110      0.000199     -0.001401
     -1.32890     -4.96559     -4.97719         0.000109      0.000203     -0.001399
     -6.07921     -0.41505     -9.97901        -0.000109     -0.000203     -0.001399
     -5.03296     -3.10537     -4.97719         0.000110     -0.000199     -0.001401
     -2.86779     -3.17413     -3.25818         0.000274      0.000775     -0.001458
     -4.54031     -2.20651     -8.25999        -0.000274     -0.000775     -0.001458
     -6.57185     -4.89683     -3.25818         0.000272     -0.000767     -0.001455
     -0.83626     -0.48381     -8.25999        -0.000272      0.000767     -0.001455
     -7.31393     -3.33072     -6.79361        -0.000511      0.000659     -0.000535
     -3.79824     -0.64040     -1.79180         0.000511      0.000656     -0.000537
     -3.60987     -4.74024     -6.79361        -0.000511     -0.000656     -0.000537
     -0.09418     -2.04992     -1.79180         0.000511     -0.000659     -0.000535
     -4.93135     -2.89314     -1.08086         0.000238      0.000274     -0.002262
     -6.18081     -0.20282     -6.08268        -0.000241      0.000274     -0.002255
     -1.22730     -5.17782     -1.08086         0.000241     -0.000274     -0.002255
     -2.47676     -2.48750     -6.08268        -0.000238     -0.000274     -0.002262
     -6.84438     -3.99842     -1.32973         0.001762     -0.001395     -0.001157
     -0.56372     -1.38223     -6.33155        -0.001762      0.001395     -0.001157
     -3.14033     -4.07255     -1.32973         0.001769      0.001404     -0.001156
     -4.26778     -1.30809     -6.33155        -0.001769     -0.001404     -0.001156
     -0.50847     -1.32426     -0.00508        -0.000944      0.000704     -0.000162
     -6.89964     -4.05638     -5.00690         0.000944     -0.000704     -0.000162
     -4.21252     -1.36606     -0.00508        -0.000961     -0.000716     -0.000124
     -3.19559     -4.01458     -5.00690         0.000961      0.000716     -0.000124
     -5.68127     -4.22956     -8.15400        -0.000724     -0.007468      0.007698
     -1.72684     -1.15109     -3.15219         0.000724      0.007468      0.007698
     -1.97721     -3.84141     -8.15400        -0.000798      0.007547      0.007722
     -5.43090     -1.53923     -3.15219         0.000798     -0.007547      0.007722
 -----------------------------------------------------------------------------------
    total drift:                               -0.000000      0.000000      0.020600
```

The levels, in eV, are:

```
on the mesh  k = 0.0000 0.3333 0.0000  spin 1  highest filled 6.0668  lowest empty 8.3993
on the mesh  k = 0.0000 0.0000 0.0000  spin 1  highest filled 6.0546  lowest empty 7.7715
at an edge   k = -0.5000 0.0000 -0.5000  spin 1  highest filled 6.0012  lowest empty 9.0791
at an edge   k = 0.0000 0.0000 0.0000  spin 1  highest filled 6.0546  lowest empty 7.7715
at an edge   k = -0.5000 0.0000 -0.5000  spin 2  highest filled 6.0012  lowest empty 9.0791
at an edge   k = 0.0000 0.0000 0.0000  spin 2  highest filled 6.0546  lowest empty 7.7715
```

The gap is 7.7715 − 6.0668 = 1.7047 eV.

The stress that the unstrained cell keeps does work on any strain, which would favour one sign. So the strain energy is the energy less V₀ σ₀:ε, where ε is the whole strain of the relaxed cell. Together, the points are:

| misfit (%) | energy (meV/atom) | strain energy (meV/atom) | from the elastic tensor (meV/atom) | mean tension in the plane (GPa) | strain along the normal (%) | space group | gap (eV) | cell's moment (μB) | largest atom's moment (μB) |
| --- | --- | --- | --- | --- | --- | --- | --- | --- | --- |
| -2.0 | 8.40 | 8.45 | 8.14 | -5.657 | 1.73 | Pna21 | 1.766 | 0.00 | 6.91 |
| 0.0 | 0.00 | 0.00 | 0.00 | 0.000 | 0.00 | Pna21 | 1.774 | 0.00 | 6.91 |
| 2.0 | 7.84 | 7.78 | 8.14 | 4.985 | -1.62 | Pna21 | 1.705 | 0.00 | 6.92 |

The elastic tensor gives this plane a biaxial modulus M of 267.8 GPa, an energy of M e² per volume, and a strain along the normal of -0.84 e. The strain energies depart from that as the response stops being linear.

A strain can split a band edge or change which band it is, so the gap's slope is given for each side, from the unstrained point and the nearest other. For each 1% by which the misfit rises it is +4 meV when squeezed and -35 meV when stretched.

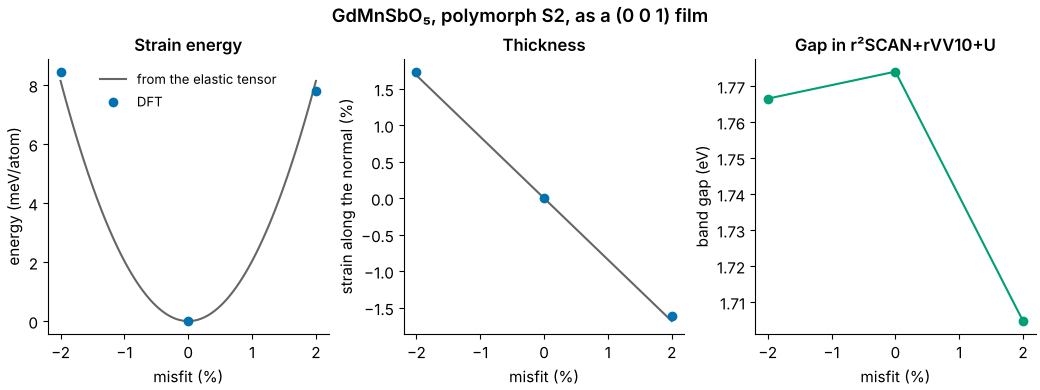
The strain energy of polymorph S2 when its (0 0 1) plane is stretched or squeezed equally in all directions (left), and its strain along the normal (middle) and its gap in DFT (right). The grey lines are what the elastic tensor predicts.

### How far to trust it

The error bars are those of the fits, and leave out the functional's error and the effect of temperature. These runs follow this polymorph alone, in its own cell and symmetry, so they would miss most transitions. These gaps are those of r²SCAN+rVV10+U, which are usually too small, so their changes mean more than their sizes.
